# The search for the structures of HfMo3F22

The nominal charges in HfMo3F22 are Hf +4, Mo +6 and F -1. A search relaxed 38928 starts, in cells of up to 52 atoms, and found 4266 distinct states, numbered from the lowest. These energies come from a learned interatomic potential, not from DFT, and are for static structures at zero pressure. They are in meV per atom above the lowest state. A structure is given by its space group, its conventional cell in Å and degrees, and one atom of each site, with its Wyckoff position and fractional coordinates. Wave vectors and meshes refer to the primitive cell that was calculated, which isn't always the one printed. An atom's neighbours are those within 1.2 times the distance of its nearest, with each distance scaled by the two atoms' covalent radii, and any within the sum of those radii.

## The course of the search

Of the states, 62 lie within 5 meV/atom of the lowest, 360 within 10, 1268 within 25, 2365 within 50 and 3539 within 100. After the first search, 3 more lineages each began from starts of their own, and then all were merged. Before the merger the first search ended at +0.1 meV/atom, and the others at +0.3, 0.0 and +0.1. No start reached the lowest state directly: it came from changing or reordering another. Within 50 meV/atom of it, starts reached 2362 states, 1686 of them only once and 193 twice. By the Chao1 estimate about 7322 more in that range were missed.

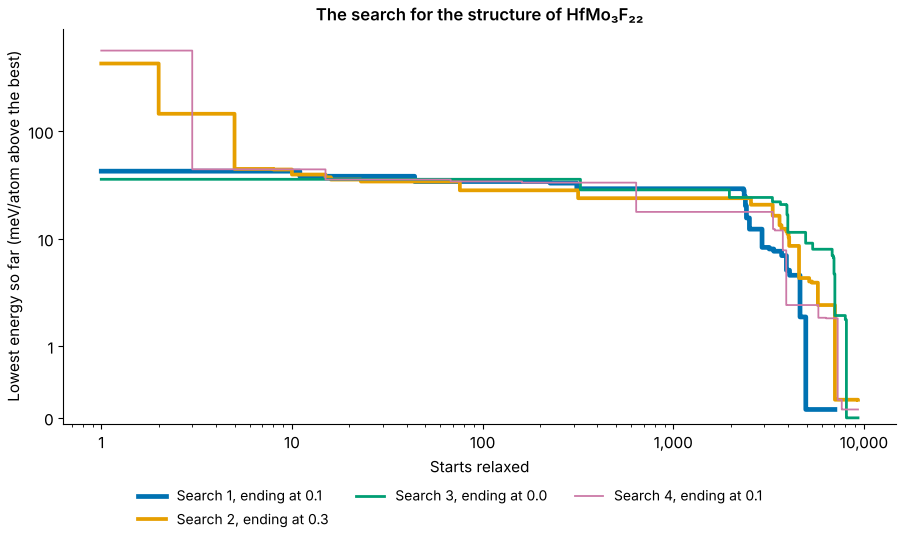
The lowest energy against the number of starts in 4 independent searches, which ended at 0.1, 0.3, 0.0 and 0.1 meV/atom above the lowest state. They were then merged, and 3,960 more starts, not shown, found nothing lower. The energy axis is linear up to 1 meV/atom and logarithmic above.

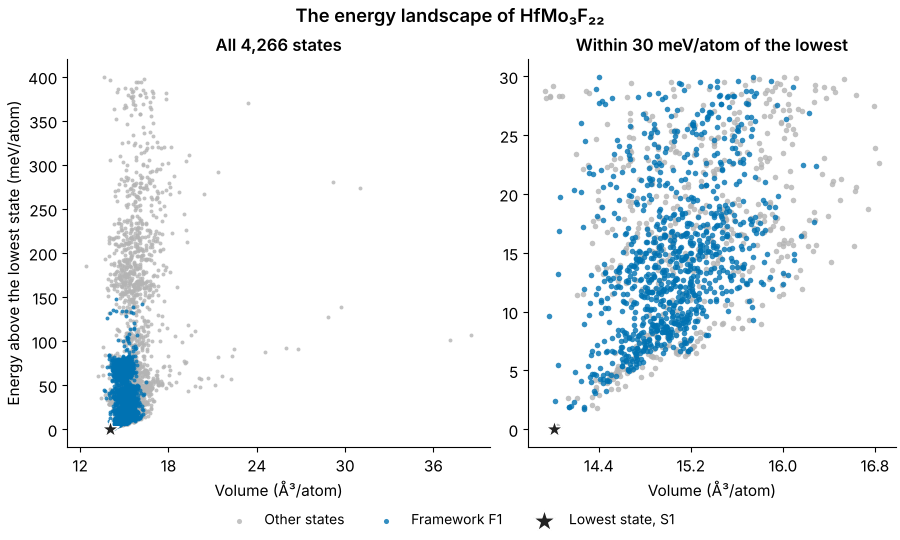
The energy and volume of the 4,266 states that the search relaxed fully, of which 1,447 lie within 30 meV/atom of the lowest. The lowest, S1, has space group P1 and 14.01 Å³/atom. Only the lower starts were followed to the end, so high states are under-counted. A framework's colour marks any state that loosely matches its geometry, in a cell of any size.

## The low-lying structures

S1, with 52 atoms in the cell that was calculated:
P1; a 5.075, b 8.849, c 17.130, α 91.1, β 98.5, γ 106.4
Hf 0.732 0.502 0.046
Hf 0.303 0.721 0.973
Mo 0.837 0.315 0.443
Mo 0.567 0.500 0.711
Mo 0.471 0.723 0.309
Mo 0.202 0.908 0.577
Mo 0.932 0.094 0.846
Mo 0.105 0.129 0.173
F 0.809 0.697 0.720
F 0.999 0.266 0.537
F 0.393 0.546 0.618
F 0.071 0.242 0.392
F 0.588 0.120 0.431
F 0.318 0.305 0.700
F 0.602 0.389 0.493
F 0.338 0.573 0.764
F 0.967 0.982 0.627
F 0.736 0.451 0.804
F 0.273 0.080 0.267
F 0.164 0.023 0.794
F 0.551 0.595 0.941
F 0.573 0.917 0.997
F 0.674 0.364 0.349
F 0.016 0.486 0.978
F 0.852 0.935 0.160
F 0.093 0.036 0.939
F 0.450 0.104 0.589
F 0.645 0.677 0.402
F 0.109 0.743 0.874
F 0.238 0.796 0.360
F 0.953 0.713 0.565
F 0.700 0.650 0.255
F 0.365 0.859 0.671
F 0.229 0.526 0.300
F 0.765 0.143 0.753
F 0.362 0.322 0.185
F 0.185 0.288 0.859
F 0.328 0.049 0.121
F 0.675 0.901 0.835
F 0.874 0.200 0.226
F 0.708 0.174 0.898
F 0.944 0.187 0.081
F 0.085 0.510 0.455
F 0.484 0.628 0.078
F 0.463 0.306 0.022
F 0.800 0.427 0.660
F 0.436 0.834 0.527
F 0.302 0.772 0.215
F 0.720 0.919 0.320
F 0.039 0.957 0.483
F 0.928 0.481 0.146
F 0.019 0.737 0.042
Hf has 6 F at 1.88–2.18 Å; Mo has 6 F at 1.81–1.82 Å.
Volume 14.01 Å³/atom. Energy 0.0 meV/atom.
By those neighbours, the Hf polyhedra share edges with one another and form chains; no two Mo share an anion. All the bonds between cations and anions together form isolated groups and chains.

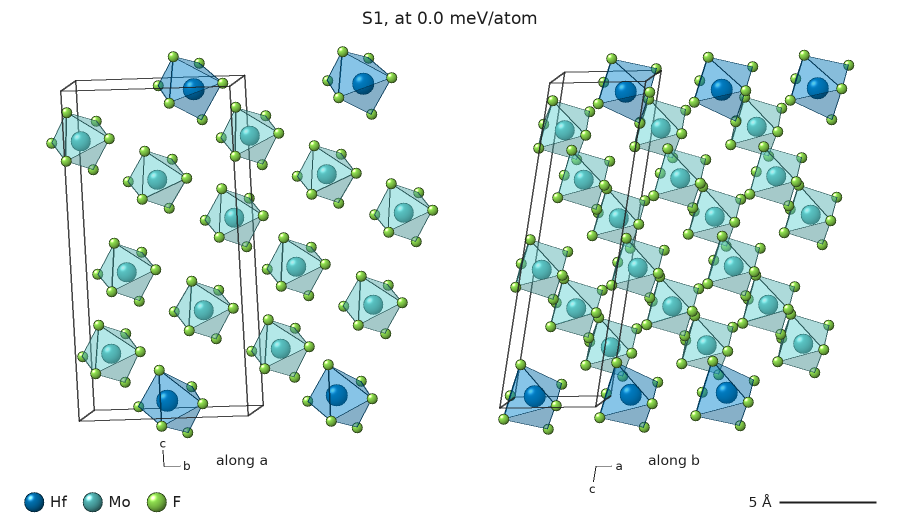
S1, at 0.0 meV/atom, seen along a (left) and along b (right), with its conventional cell outlined. Polyhedra are drawn round Hf and Mo.

S2, with 52 atoms in the cell that was calculated:
P1; a 5.077, b 12.328, c 12.529, α 111.5, β 90.2, γ 90.0
Hf 0.320 0.086 0.969
Hf 0.820 0.940 0.041
Mo 0.818 0.876 0.571
Mo 0.820 0.336 0.843
Mo 0.321 0.150 0.439
Mo 0.320 0.690 0.167
Mo 0.320 0.604 0.706
Mo 0.820 0.422 0.303
F 0.472 0.461 0.662
F 0.116 0.484 0.385
F 0.025 0.627 0.085
F 0.461 0.005 0.399
F 0.965 0.893 0.446
F 0.677 0.481 0.889
F 0.978 0.792 0.979
F 0.615 0.749 0.250
F 0.175 0.294 0.481
F 0.663 0.940 0.176
F 0.477 0.086 0.833
F 0.147 0.037 0.104
F 0.162 0.233 0.031
F 0.529 0.356 0.219
F 0.965 0.191 0.802
F 0.111 0.939 0.656
F 0.172 0.748 0.750
F 0.673 0.858 0.696
F 0.673 0.315 0.967
F 0.114 0.399 0.925
F 0.963 0.732 0.529
F 0.522 0.814 0.490
F 0.525 0.276 0.760
F 0.963 0.353 0.718
F 0.677 0.021 0.611
F 0.647 0.109 0.068
F 0.462 0.545 0.122
F 0.176 0.674 0.292
F 0.028 0.087 0.354
F 0.465 0.168 0.314
F 0.467 0.710 0.043
F 0.175 0.835 0.207
F 0.173 0.133 0.564
F 0.617 0.212 0.520
F 0.182 0.581 0.830
F 0.612 0.669 0.790
F 0.969 0.278 0.259
F 0.678 0.402 0.428
F 0.024 0.541 0.625
F 0.461 0.623 0.582
F 0.959 0.445 0.180
F 0.668 0.565 0.347
F 0.994 0.988 0.906
F 0.493 0.916 0.942
Hf has 6 F at 1.88–2.18 Å; Mo has 6 F at 1.81–1.82 Å.
Volume 14.03 Å³/atom. Energy +0.1 meV/atom.
By those neighbours, the Hf polyhedra share edges with one another and form chains; no two Mo share an anion. All the bonds between cations and anions together form isolated groups and chains.

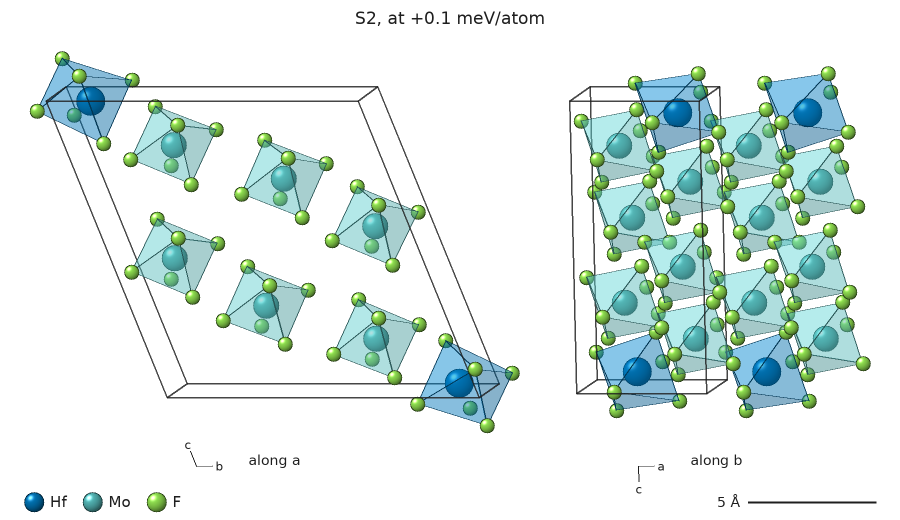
S2, at +0.1 meV/atom, seen along a (left) and along b (right), with its conventional cell outlined. Polyhedra are drawn round Hf and Mo.

S3, with 52 atoms in the cell that was calculated:
P-1; a 5.072, b 9.129, c 16.602, α 105.9, β 98.7, γ 90.2
Hf 2i 0.786 0.036 0.573
Mo 2i 0.411 0.162 0.824
Mo 2i 0.681 0.432 0.363
Mo 2i 0.046 0.296 0.092
F 2i 0.055 0.546 0.826
F 2i 0.883 0.951 0.175
F 2i 0.483 0.993 0.259
F 2i 0.393 0.314 0.364
F 2i 0.664 0.208 0.647
F 2i 0.790 0.279 0.281
F 2i 0.595 0.085 0.904
F 2i 0.294 0.724 0.175
F 2i 0.693 0.681 0.096
F 2i 0.862 0.371 0.010
F 2i 0.772 0.780 0.826
F 2i 0.558 0.093 0.464
F 2i 0.018 0.062 0.353
F 2i 0.777 0.766 0.259
F 2i 0.853 0.860 0.989
F 2i 0.872 0.359 0.444
F 2i 0.028 0.450 0.636
F 2i 0.572 0.586 0.444
F 2i 0.658 0.592 0.908
F 2i 0.905 0.871 0.464
F 2i 0.509 0.498 0.719
F 2i 0.749 0.184 0.092
Hf has 6 F at 1.88–2.18 Å; Mo has 6 F at 1.81–1.82 Å.
Volume 14.04 Å³/atom. Energy +0.3 meV/atom.
By those neighbours, the Hf polyhedra share edges with one another and form chains; no two Mo share an anion. All the bonds between cations and anions together form isolated groups and chains.

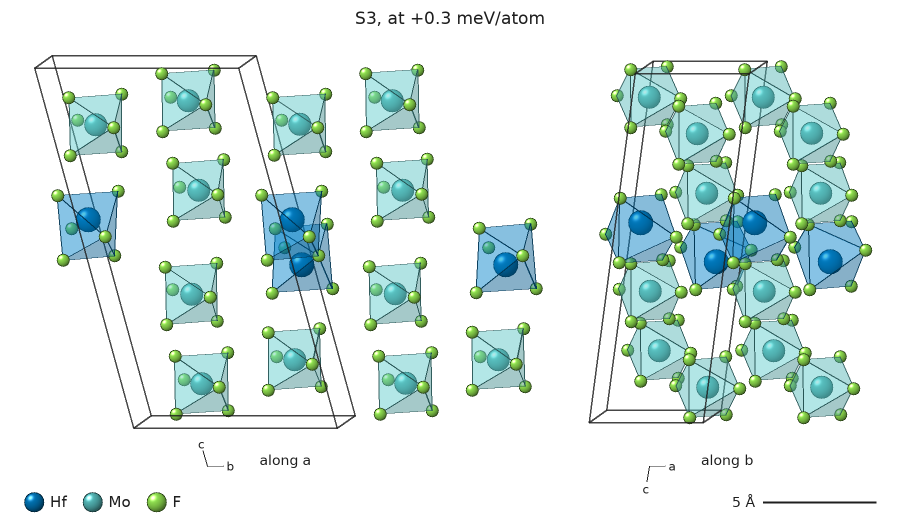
S3, at +0.3 meV/atom, seen along a (left) and along b (right), with its conventional cell outlined. Polyhedra are drawn round Hf and Mo.

S4, with 52 atoms in the cell that was calculated:
P1; a 5.032, b 12.491, c 12.901, α 68.1, β 82.0, γ 82.2
Hf 0.790 0.475 0.026
Hf 0.365 0.329 0.954
Mo 0.895 0.265 0.424
Mo 0.621 0.812 0.691
Mo 0.533 0.991 0.289
Mo 0.256 0.538 0.556
Mo 0.991 0.079 0.828
Mo 0.162 0.724 0.152
F 0.525 0.788 0.571
F 0.594 0.201 0.506
F 0.924 0.873 0.607
F 0.712 0.407 0.385
F 0.995 0.284 0.546
F 0.720 0.836 0.810
F 0.905 0.476 0.158
F 0.802 0.668 0.736
F 0.249 0.327 0.822
F 0.317 0.751 0.773
F 0.861 0.663 0.236
F 0.693 0.014 0.911
F 0.174 0.936 0.869
F 0.556 0.182 0.013
F 0.200 0.326 0.342
F 0.475 0.377 0.087
F 0.979 0.868 0.111
F 0.806 0.222 0.790
F 0.356 0.557 0.678
F 0.629 0.015 0.409
F 0.438 0.395 0.595
F 0.714 0.848 0.333
F 0.077 0.682 0.515
F 0.351 0.135 0.244
F 0.951 0.477 0.638
F 0.837 0.052 0.207
F 0.096 0.100 0.948
F 0.349 0.582 0.191
F 0.599 0.621 0.967
F 0.059 0.703 0.032
F 0.292 0.140 0.743
F 0.264 0.742 0.274
F 0.888 0.061 0.706
F 0.461 0.790 0.069
F 0.075 0.121 0.465
F 0.144 0.498 0.928
F 0.796 0.246 0.301
F 0.439 0.955 0.646
F 0.154 0.519 0.434
F 0.433 0.967 0.170
F 0.230 0.931 0.373
F 0.557 0.601 0.473
F 0.012 0.306 0.052
F 0.680 0.426 0.893
Hf has 6 F at 1.88–2.18 Å; Mo has 6 F at 1.81–1.82 Å.
Volume 14.27 Å³/atom. Energy +1.8 meV/atom.
By those neighbours, the Hf polyhedra share edges with one another and form chains; no two Mo share an anion. All the bonds between cations and anions together form isolated groups and chains.

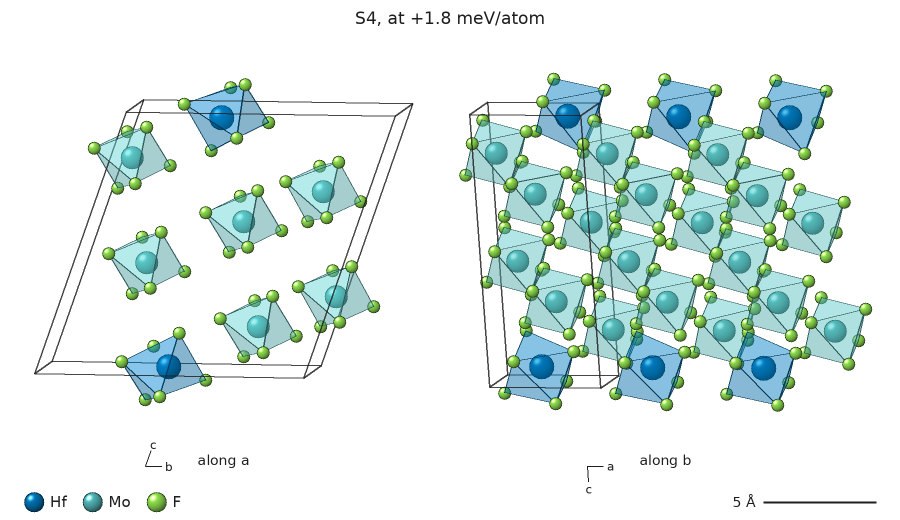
S4, at +1.8 meV/atom, seen along a (left) and along b (right), with its conventional cell outlined. Polyhedra are drawn round Hf and Mo.

S5, with 52 atoms in the cell that was calculated:
P1; a 5.325, b 7.372, c 19.442, α 98.7, β 90.9, γ 97.2
Hf 0.181 0.126 0.479
Hf 0.644 0.958 0.376
Mo 0.653 0.763 0.863
Mo 0.627 0.655 0.605
Mo 0.681 0.872 0.120
Mo 0.140 0.210 0.735
Mo 0.167 0.317 0.992
Mo 0.196 0.428 0.250
F 0.469 0.696 0.526
F 0.324 0.603 0.644
F 0.653 0.004 0.901
F 0.350 0.704 0.901
F 0.955 0.822 0.824
F 0.652 0.522 0.825
F 0.930 0.708 0.566
F 0.635 0.897 0.643
F 0.985 0.931 0.082
F 0.443 0.272 0.697
F 0.378 0.810 0.158
F 0.836 0.150 0.773
F 0.303 0.170 0.813
F 0.679 0.113 0.157
F 0.684 0.631 0.082
F 0.976 0.249 0.656
F 0.534 0.026 0.292
F 0.830 0.977 0.477
F 0.311 0.884 0.420
F 0.612 0.411 0.567
F 0.292 0.058 0.562
F 0.995 0.108 0.378
F 0.097 0.367 0.505
F 0.728 0.718 0.349
F 0.894 0.376 0.289
F 0.002 0.359 0.914
F 0.469 0.376 0.953
F 0.186 0.186 0.212
F 0.213 0.672 0.287
F 0.864 0.259 0.031
F 0.168 0.559 0.030
F 0.031 0.473 0.173
F 0.845 0.833 0.198
F 0.143 0.969 0.698
F 0.489 0.804 0.785
F 0.818 0.721 0.940
F 0.515 0.200 0.434
F 0.792 0.609 0.682
F 0.499 0.478 0.210
F 0.330 0.276 0.070
F 0.166 0.076 0.954
F 0.356 0.387 0.328
F 0.518 0.911 0.042
F 0.135 0.450 0.772
Hf has 6 F at 1.88–2.17 Å; Mo has 6 F at 1.81–1.83 Å.
Volume 14.38 Å³/atom. Energy +1.8 meV/atom.
By those neighbours, the Hf polyhedra share edges with one another and form chains; no two Mo share an anion. All the bonds between cations and anions together form isolated groups and chains.

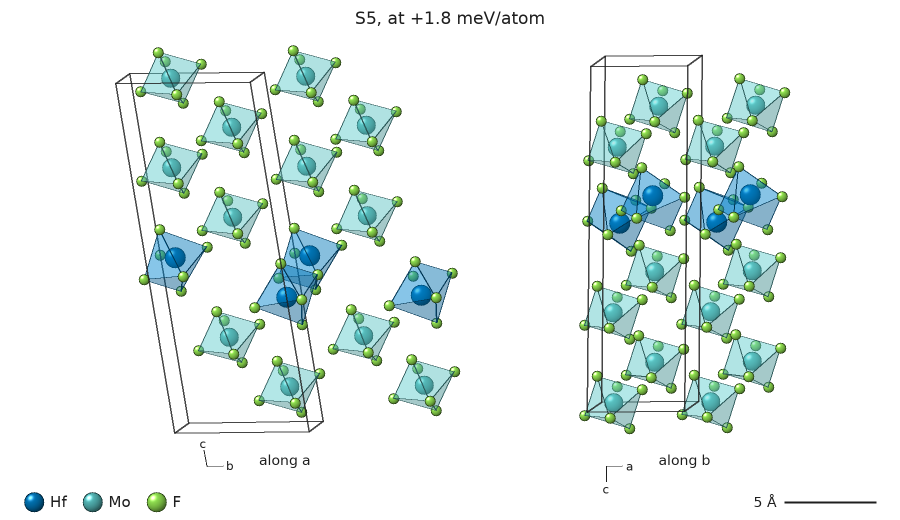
S5, at +1.8 meV/atom, seen along a (left) and along b (right), with its conventional cell outlined. Polyhedra are drawn round Hf and Mo.

S6, with 52 atoms in the cell that was calculated:
P1; a 5.274, b 7.413, c 19.474, α 99.9, β 92.2, γ 97.6
Hf 0.241 0.155 0.487
Hf 0.693 0.981 0.380
Mo 0.648 0.754 0.864
Mo 0.578 0.640 0.604
Mo 0.699 0.880 0.123
Mo 0.123 0.193 0.736
Mo 0.173 0.318 0.994
Mo 0.224 0.443 0.253
F 0.408 0.682 0.527
F 0.281 0.588 0.645
F 0.650 0.996 0.901
F 0.346 0.697 0.902
F 0.949 0.811 0.824
F 0.643 0.511 0.826
F 0.874 0.679 0.562
F 0.609 0.876 0.647
F 0.001 0.939 0.084
F 0.427 0.259 0.700
F 0.397 0.818 0.160
F 0.820 0.132 0.773
F 0.294 0.159 0.814
F 0.698 0.122 0.159
F 0.699 0.638 0.084
F 0.953 0.223 0.656
F 0.561 0.224 0.436
F 0.762 0.738 0.349
F 0.365 0.909 0.427
F 0.528 0.386 0.560
F 0.312 0.050 0.567
F 0.051 0.129 0.384
F 0.059 0.358 0.512
F 0.578 0.045 0.295
F 0.924 0.391 0.293
F 0.999 0.353 0.916
F 0.474 0.377 0.955
F 0.214 0.200 0.216
F 0.240 0.689 0.290
F 0.871 0.259 0.032
F 0.176 0.560 0.032
F 0.049 0.480 0.176
F 0.875 0.846 0.200
F 0.126 0.951 0.698
F 0.476 0.786 0.785
F 0.824 0.721 0.942
F 0.887 0.989 0.479
F 0.753 0.569 0.674
F 0.525 0.494 0.213
F 0.346 0.283 0.072
F 0.171 0.076 0.955
F 0.395 0.411 0.332
F 0.527 0.912 0.044
F 0.116 0.434 0.773
Hf has 6 F at 1.88–2.18 Å; Mo has 6 F at 1.79–1.91 Å.
Volume 14.27 Å³/atom. Energy +1.8 meV/atom.
By those neighbours, the Hf polyhedra share edges with one another and form chains; no two Mo share an anion. All the bonds between cations and anions together form isolated groups and chains.

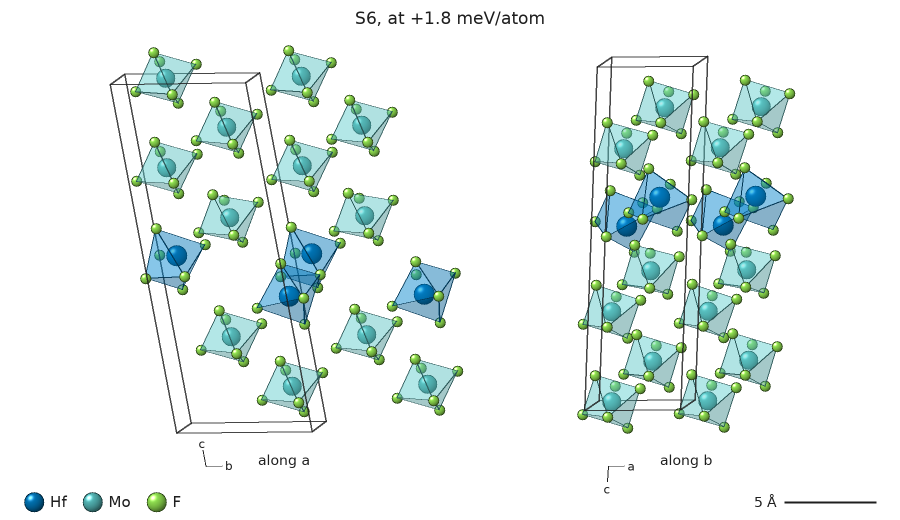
S6, at +1.8 meV/atom, seen along a (left) and along b (right), with its conventional cell outlined. Polyhedra are drawn round Hf and Mo.

S7, with 52 atoms in the cell that was calculated:
P1; a 5.075, b 10.994, c 13.641, α 102.0, β 92.9, γ 97.5
Hf 0.660 0.031 0.921
Hf 0.161 0.959 0.068
Mo 0.155 0.428 0.131
Mo 0.163 0.157 0.670
Mo 0.665 0.562 0.858
Mo 0.658 0.834 0.319
Mo 0.656 0.294 0.402
Mo 0.163 0.696 0.587
F 0.554 0.349 0.528
F 0.832 0.607 0.549
F 0.981 0.925 0.363
F 0.559 0.615 0.983
F 0.038 0.561 0.092
F 0.276 0.101 0.546
F 0.276 0.812 0.091
F 0.330 0.742 0.280
F 0.772 0.510 0.733
F 0.303 0.924 0.918
F 0.757 0.240 0.277
F 0.802 0.888 0.991
F 0.779 0.958 0.797
F 0.491 0.787 0.624
F 0.047 0.209 0.794
F 0.829 0.335 0.091
F 0.042 0.033 0.192
F 0.269 0.293 0.170
F 0.278 0.025 0.713
F 0.839 0.066 0.626
F 0.048 0.481 0.256
F 0.484 0.518 0.171
F 0.490 0.248 0.709
F 0.054 0.292 0.632
F 0.262 0.376 0.006
F 0.544 0.179 0.898
F 0.544 0.889 0.443
F 0.766 0.698 0.357
F 0.991 0.656 0.897
F 0.551 0.697 0.820
F 0.542 0.965 0.276
F 0.774 0.782 0.195
F 0.783 0.429 0.896
F 0.336 0.472 0.819
F 0.772 0.160 0.442
F 0.329 0.204 0.365
F 0.062 0.751 0.712
F 0.273 0.561 0.625
F 0.987 0.383 0.440
F 0.546 0.429 0.364
F 0.049 0.830 0.547
F 0.266 0.641 0.461
F 0.018 0.103 0.998
F 0.517 0.067 0.071
Hf has 6 F at 1.88–2.18 Å; Mo has 6 F at 1.81–1.83 Å.
Volume 14.14 Å³/atom. Energy +1.9 meV/atom.
By those neighbours, the Hf polyhedra share edges with one another and form chains; no two Mo share an anion. All the bonds between cations and anions together form isolated groups and chains.

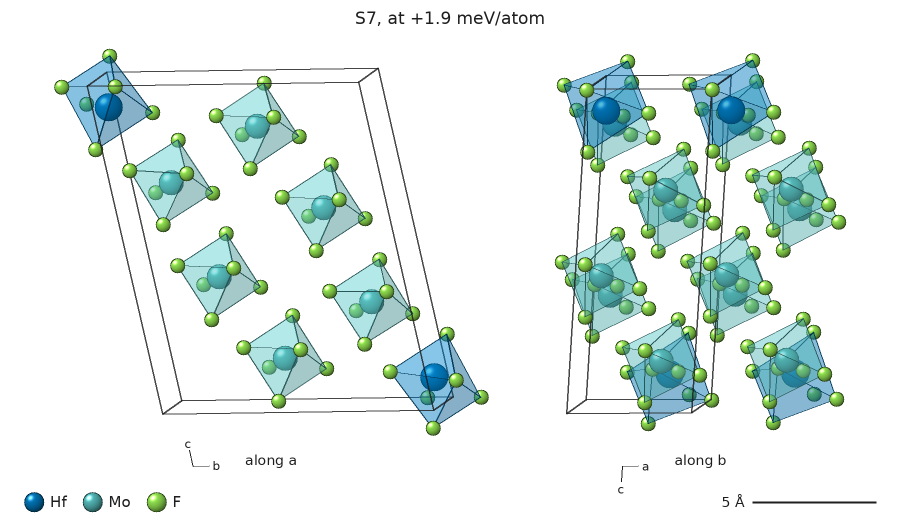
S7, at +1.9 meV/atom, seen along a (left) and along b (right), with its conventional cell outlined. Polyhedra are drawn round Hf and Mo.

S8, with 52 atoms in the cell that was calculated:
P-1; a 5.027, b 9.480, c 16.557, α 73.4, β 86.9, γ 78.9
Hf 2i 0.750 0.036 0.427
Mo 2i 0.250 0.160 0.177
Mo 2i 0.251 0.432 0.638
Mo 2i 0.750 0.297 0.909
F 2i 0.142 0.550 0.172
F 2i 0.418 0.954 0.825
F 2i 0.864 0.990 0.742
F 2i 0.586 0.319 0.637
F 2i 0.868 0.203 0.354
F 2i 0.139 0.281 0.720
F 2i 0.138 0.088 0.096
F 2i 0.639 0.687 0.904
F 2i 0.082 0.723 0.825
F 2i 0.856 0.369 0.990
F 2i 0.914 0.816 0.091
F 2i 0.884 0.092 0.535
F 2i 0.367 0.058 0.646
F 2i 0.636 0.770 0.742
F 2i 0.358 0.857 0.011
F 2i 0.143 0.359 0.557
F 2i 0.084 0.454 0.363
F 2i 0.358 0.585 0.557
F 2i 0.586 0.590 0.092
F 2i 0.616 0.872 0.536
F 2i 0.636 0.499 0.281
F 2i 0.643 0.225 0.827
Hf has 6 F at 1.88–2.18 Å; Mo has 6 F at 1.81–1.82 Å.
Volume 14.28 Å³/atom. Energy +1.9 meV/atom.
By those neighbours, the Hf polyhedra share edges with one another and form chains; no two Mo share an anion. All the bonds between cations and anions together form isolated groups and chains.

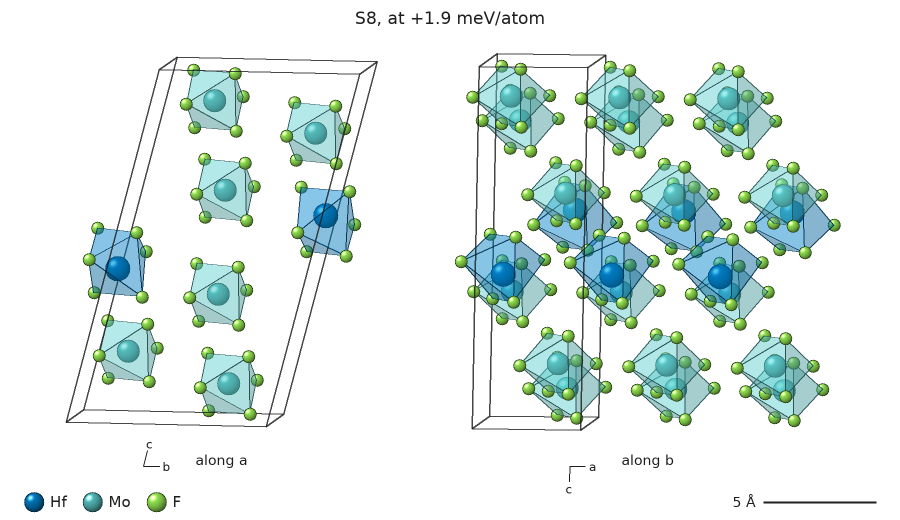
S8, at +1.9 meV/atom, seen along a (left) and along b (right), with its conventional cell outlined. Polyhedra are drawn round Hf and Mo.

S9, with 52 atoms in the cell that was calculated:
P1; a 5.081, b 9.878, c 14.996, α 84.2, β 88.1, γ 79.1
Hf 0.732 0.498 0.953
Hf 0.304 0.278 0.026
Mo 0.837 0.685 0.556
Mo 0.564 0.497 0.288
Mo 0.475 0.279 0.691
Mo 0.202 0.091 0.423
Mo 0.929 0.902 0.154
Mo 0.108 0.874 0.825
F 0.761 0.330 0.267
F 0.959 0.764 0.452
F 0.439 0.419 0.392
F 0.116 0.724 0.616
F 0.637 0.851 0.578
F 0.363 0.663 0.310
F 0.559 0.646 0.496
F 0.287 0.458 0.227
F 0.923 0.051 0.364
F 0.689 0.575 0.184
F 0.908 0.040 0.848
F 0.207 0.939 0.215
F 0.592 0.374 0.067
F 0.524 0.117 0.990
F 0.713 0.605 0.659
F 0.055 0.483 0.031
F 0.980 0.791 0.928
F 0.056 0.984 0.051
F 0.403 0.925 0.400
F 0.599 0.357 0.587
F 0.161 0.219 0.137
F 0.194 0.240 0.632
F 0.000 0.256 0.446
F 0.751 0.318 0.752
F 0.326 0.171 0.320
F 0.276 0.446 0.712
F 0.804 0.825 0.258
F 0.233 0.950 0.721
F 0.129 0.736 0.131
F 0.381 0.915 0.885
F 0.723 0.068 0.174
F 0.830 0.837 0.764
F 0.655 0.860 0.094
F 0.313 0.707 0.805
F 0.039 0.519 0.534
F 0.444 0.402 0.912
F 0.513 0.658 0.989
F 0.844 0.536 0.347
F 0.481 0.130 0.483
F 0.349 0.200 0.795
F 0.676 0.113 0.669
F 0.081 0.011 0.527
F 0.875 0.557 0.842
F 0.981 0.293 0.948
Hf has 6 F at 1.88–2.18 Å; Mo has 6 F at 1.81–1.83 Å.
Volume 14.14 Å³/atom. Energy +1.9 meV/atom.
By those neighbours, the Hf polyhedra share edges with one another and form chains; no two Mo share an anion. All the bonds between cations and anions together form isolated groups and chains.

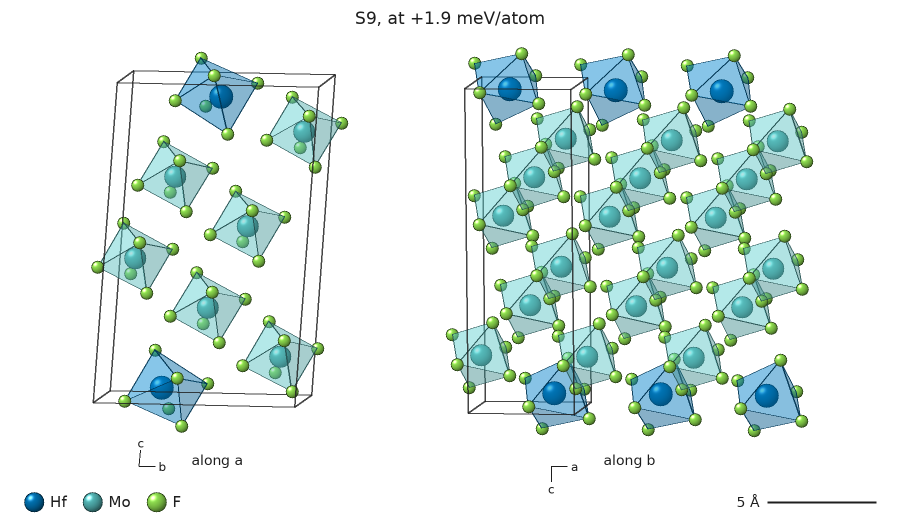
S9, at +1.9 meV/atom, seen along a (left) and along b (right), with its conventional cell outlined. Polyhedra are drawn round Hf and Mo.

S10, with 52 atoms in the cell that was calculated:
P1; a 5.067, b 9.730, c 15.212, α 90.2, β 96.5, γ 98.8
Hf 0.284 0.040 0.073
Hf 0.711 0.965 0.927
Mo 0.446 0.706 0.407
Mo 0.814 0.572 0.136
Mo 0.084 0.840 0.676
Mo 0.909 0.165 0.324
Mo 0.546 0.300 0.593
Mo 0.182 0.433 0.864
F 0.132 0.672 0.113
F 0.982 0.509 0.237
F 0.529 0.560 0.347
F 0.766 0.807 0.386
F 0.131 0.603 0.428
F 0.367 0.853 0.467
F 0.649 0.636 0.035
F 0.496 0.473 0.159
F 0.767 0.736 0.695
F 0.591 0.065 0.346
F 0.402 0.941 0.654
F 0.226 0.269 0.305
F 0.828 0.313 0.384
F 0.251 0.781 0.778
F 0.925 0.906 0.575
F 0.992 0.021 0.261
F 0.079 0.083 0.944
F 0.547 0.052 0.830
F 0.802 0.804 0.877
F 0.447 0.953 0.170
F 0.192 0.201 0.123
F 0.380 0.884 0.984
F 0.615 0.121 0.017
F 0.916 0.921 0.056
F 0.013 0.496 0.763
F 0.861 0.403 0.572
F 0.382 0.360 0.490
F 0.864 0.333 0.887
F 0.499 0.531 0.840
F 0.708 0.239 0.694
F 0.626 0.153 0.532
F 0.249 0.285 0.802
F 0.002 0.984 0.739
F 0.743 0.224 0.221
F 0.283 0.768 0.306
F 0.610 0.646 0.509
F 0.884 0.425 0.074
F 0.745 0.720 0.198
F 0.348 0.369 0.964
F 0.226 0.199 0.613
F 0.463 0.447 0.653
F 0.113 0.580 0.926
F 0.165 0.693 0.616
F 0.068 0.100 0.425
Hf has 6 F at 1.88–2.18 Å; Mo has 6 F at 1.81–1.83 Å.
Volume 14.16 Å³/atom. Energy +2.0 meV/atom.
By those neighbours, the Hf polyhedra share edges with one another and form chains; no two Mo share an anion. All the bonds between cations and anions together form isolated groups and chains.

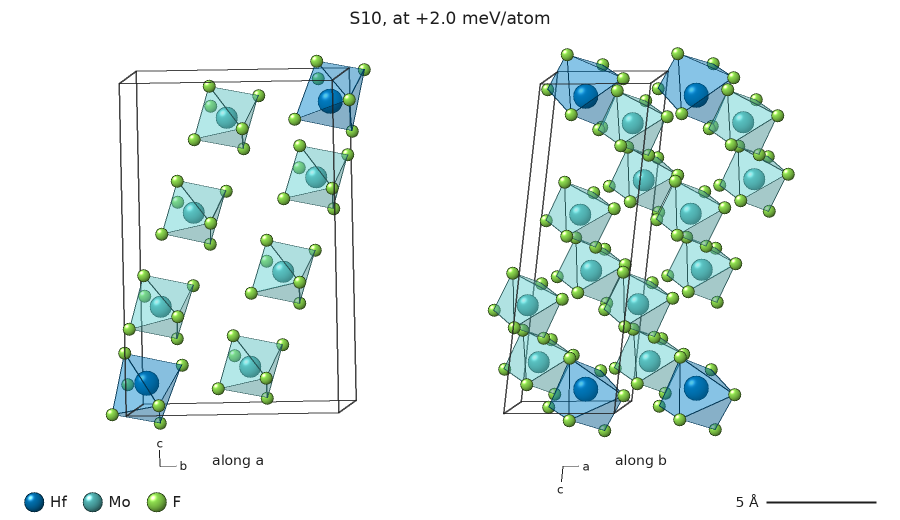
S10, at +2.0 meV/atom, seen along a (left) and along b (right), with its conventional cell outlined. Polyhedra are drawn round Hf and Mo.

S11, with 52 atoms in the cell that was calculated:
P1; a 5.298, b 7.393, c 19.473, α 99.2, β 91.4, γ 97.5
Hf 0.199 0.140 0.481
Hf 0.657 0.970 0.376
Mo 0.647 0.763 0.863
Mo 0.601 0.652 0.604
Mo 0.687 0.880 0.121
Mo 0.127 0.206 0.734
Mo 0.167 0.322 0.992
Mo 0.205 0.438 0.250
F 0.441 0.698 0.527
F 0.299 0.601 0.644
F 0.650 0.005 0.900
F 0.345 0.705 0.902
F 0.949 0.821 0.824
F 0.643 0.521 0.825
F 0.903 0.700 0.565
F 0.618 0.891 0.645
F 0.990 0.939 0.082
F 0.431 0.271 0.698
F 0.383 0.817 0.158
F 0.823 0.146 0.772
F 0.293 0.170 0.813
F 0.685 0.121 0.157
F 0.689 0.638 0.083
F 0.960 0.242 0.656
F 0.545 0.038 0.293
F 0.847 0.985 0.477
F 0.325 0.897 0.422
F 0.569 0.406 0.564
F 0.295 0.060 0.564
F 0.012 0.119 0.379
F 0.080 0.369 0.508
F 0.738 0.729 0.348
F 0.903 0.385 0.290
F 0.998 0.360 0.915
F 0.470 0.381 0.954
F 0.196 0.196 0.213
F 0.222 0.682 0.288
F 0.865 0.262 0.031
F 0.169 0.563 0.030
F 0.036 0.480 0.174
F 0.855 0.843 0.199
F 0.130 0.965 0.697
F 0.479 0.800 0.785
F 0.818 0.725 0.940
F 0.529 0.213 0.435
F 0.770 0.597 0.679
F 0.508 0.490 0.211
F 0.335 0.284 0.070
F 0.166 0.081 0.954
F 0.368 0.400 0.329
F 0.520 0.916 0.042
F 0.122 0.447 0.772
Hf has 6 F at 1.88–2.17 Å; Mo has 6 F at 1.81–1.85 Å.
Volume 14.34 Å³/atom. Energy +2.0 meV/atom.
By those neighbours, the Hf polyhedra share edges with one another and form chains; no two Mo share an anion. All the bonds between cations and anions together form isolated groups and chains.

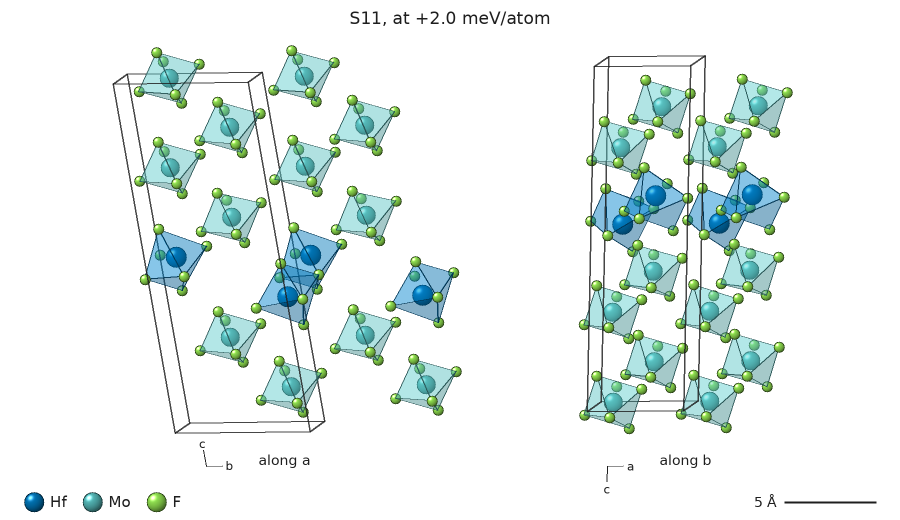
S11, at +2.0 meV/atom, seen along a (left) and along b (right), with its conventional cell outlined. Polyhedra are drawn round Hf and Mo.

S12, with 52 atoms in the cell that was calculated:
P1; a 5.066, b 10.777, c 13.867, α 100.1, β 93.1, γ 97.0
Hf 0.679 0.040 0.924
Hf 0.184 0.968 0.072
Mo 0.175 0.437 0.136
Mo 0.174 0.164 0.671
Mo 0.698 0.568 0.866
Mo 0.690 0.843 0.326
Mo 0.665 0.304 0.406
Mo 0.202 0.703 0.595
F 0.557 0.360 0.527
F 0.872 0.613 0.561
F 0.010 0.939 0.366
F 0.586 0.622 0.987
F 0.056 0.572 0.094
F 0.293 0.108 0.552
F 0.308 0.821 0.100
F 0.367 0.748 0.290
F 0.809 0.513 0.745
F 0.325 0.930 0.925
F 0.772 0.249 0.285
F 0.827 0.896 0.998
F 0.797 0.965 0.804
F 0.530 0.793 0.628
F 0.052 0.219 0.790
F 0.557 0.189 0.897
F 0.063 0.043 0.191
F 0.291 0.300 0.176
F 0.296 0.033 0.720
F 0.856 0.068 0.631
F 0.850 0.343 0.099
F 0.065 0.491 0.257
F 0.498 0.259 0.708
F 0.056 0.299 0.628
F 0.283 0.385 0.014
F 0.502 0.529 0.173
F 0.576 0.896 0.446
F 0.812 0.708 0.367
F 0.022 0.663 0.903
F 0.583 0.705 0.823
F 0.566 0.975 0.281
F 0.807 0.791 0.206
F 0.820 0.435 0.909
F 0.372 0.477 0.829
F 0.779 0.168 0.448
F 0.338 0.213 0.370
F 0.100 0.761 0.716
F 0.314 0.567 0.638
F 0.994 0.394 0.442
F 0.554 0.441 0.363
F 0.086 0.838 0.551
F 0.304 0.645 0.473
F 0.036 0.113 0.998
F 0.537 0.078 0.071
Hf has 6 F at 1.88–2.19 Å; Mo has 6 F at 1.81–1.83 Å.
Volume 14.18 Å³/atom. Energy +2.3 meV/atom.
By those neighbours, the Hf polyhedra share edges with one another and form chains; no two Mo share an anion. All the bonds between cations and anions together form isolated groups and chains.

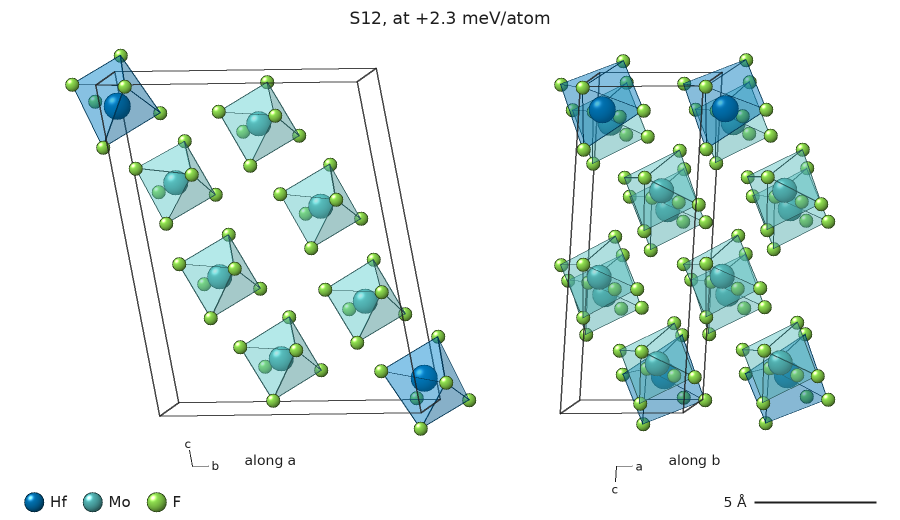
S12, at +2.3 meV/atom, seen along a (left) and along b (right), with its conventional cell outlined. Polyhedra are drawn round Hf and Mo.

S13, with 52 atoms in the cell that was calculated:
P-1; a 6.404, b 8.495, c 14.103, α 88.3, β 77.6, γ 76.7
Hf 2i 0.287 0.455 0.454
Mo 2i 0.334 0.775 0.064
Mo 2i 0.660 0.888 0.330
Mo 2i 0.997 0.675 0.796
F 2i 0.365 0.932 0.363
F 2i 0.665 0.734 0.243
F 2i 0.332 0.629 0.973
F 2i 0.035 0.826 0.095
F 2i 0.632 0.728 0.035
F 2i 0.336 0.921 0.156
F 2i 0.675 0.015 0.427
F 2i 0.956 0.825 0.306
F 2i 0.294 0.625 0.772
F 2i 0.301 0.278 0.175
F 2i 0.003 0.484 0.115
F 2i 0.998 0.833 0.706
F 2i 0.630 0.408 0.444
F 2i 0.635 0.734 0.628
F 2i 0.331 0.598 0.350
F 2i 0.996 0.636 0.499
F 2i 0.670 0.069 0.027
F 2i 0.335 0.960 0.761
F 2i 0.002 0.530 0.701
F 2i 0.339 0.617 0.153
F 2i 0.654 0.720 0.424
F 2i 0.993 0.821 0.888
Hf has 7 F at 1.89–2.28 Å; Mo has 6 F at 1.79–1.92 Å.
Volume 14.02 Å³/atom. Energy +2.4 meV/atom.
By those neighbours, the Hf polyhedra share edges with one another and form chains; no two Mo share an anion. All the bonds between cations and anions together form isolated groups and chains.

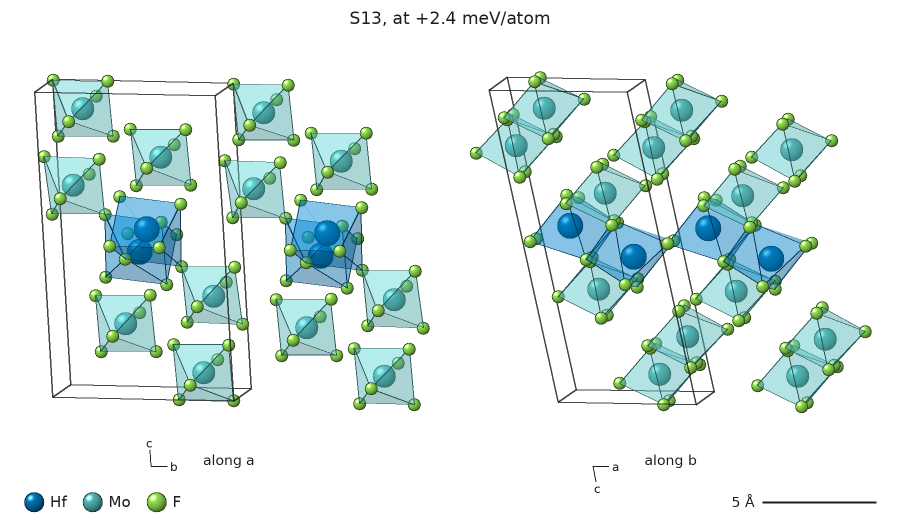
S13, at +2.4 meV/atom, seen along a (left) and along b (right), with its conventional cell outlined. Polyhedra are drawn round Hf and Mo.

S14, with 52 atoms in the cell that was calculated:
P1; a 5.235, b 7.417, c 19.510, α 100.7, β 93.0, γ 98.0
Hf 0.184 0.127 0.480
Hf 0.627 0.948 0.369
Mo 0.639 0.751 0.859
Mo 0.554 0.623 0.598
Mo 0.708 0.889 0.119
Mo 0.103 0.185 0.730
Mo 0.173 0.322 0.990
Mo 0.255 0.451 0.251
F 0.853 0.666 0.557
F 0.380 0.660 0.521
F 0.644 0.995 0.897
F 0.337 0.694 0.898
F 0.940 0.808 0.820
F 0.633 0.507 0.822
F 0.583 0.862 0.640
F 0.024 0.339 0.509
F 0.010 0.950 0.081
F 0.407 0.249 0.694
F 0.404 0.824 0.155
F 0.801 0.124 0.768
F 0.280 0.156 0.809
F 0.707 0.132 0.156
F 0.711 0.646 0.081
F 0.924 0.212 0.652
F 0.548 0.043 0.289
F 0.824 0.964 0.470
F 0.308 0.879 0.420
F 0.736 0.564 0.670
F 0.263 0.030 0.560
F 0.987 0.110 0.379
F 0.505 0.369 0.555
F 0.785 0.735 0.340
F 0.956 0.407 0.291
F 0.991 0.351 0.912
F 0.475 0.380 0.951
F 0.227 0.211 0.209
F 0.302 0.704 0.294
F 0.871 0.265 0.029
F 0.179 0.567 0.027
F 0.073 0.509 0.179
F 0.886 0.862 0.198
F 0.103 0.941 0.693
F 0.461 0.780 0.780
F 0.821 0.723 0.937
F 0.503 0.195 0.429
F 0.257 0.574 0.639
F 0.552 0.500 0.210
F 0.351 0.294 0.069
F 0.169 0.079 0.952
F 0.428 0.413 0.328
F 0.531 0.917 0.040
F 0.101 0.428 0.768
Hf has 6 F at 1.89–2.18 Å; Mo has 6 F at 1.80–1.88 Å.
Volume 14.13 Å³/atom. Energy +2.6 meV/atom.
By those neighbours, the Hf polyhedra share edges with one another and form chains; no two Mo share an anion. All the bonds between cations and anions together form isolated groups and chains.

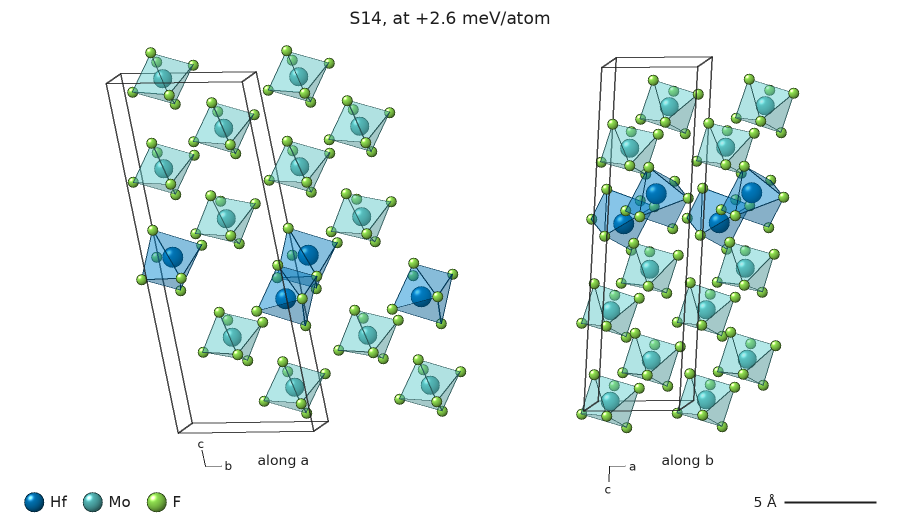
S14, at +2.6 meV/atom, seen along a (left) and along b (right), with its conventional cell outlined. Polyhedra are drawn round Hf and Mo.

S15, with 52 atoms in the cell that was calculated:
P1; a 5.038, b 9.793, c 14.979, α 90.4, β 90.2, γ 90.2
Hf 0.525 0.043 0.927
Hf 0.026 0.965 0.073
Mo 0.025 0.441 0.137
Mo 0.020 0.169 0.676
Mo 0.525 0.567 0.863
Mo 0.529 0.839 0.324
Mo 0.520 0.307 0.408
Mo 0.030 0.702 0.592
F 0.376 0.368 0.511
F 0.732 0.601 0.570
F 0.823 0.941 0.347
F 0.382 0.632 0.966
F 0.879 0.582 0.076
F 0.726 0.067 0.652
F 0.187 0.810 0.121
F 0.235 0.736 0.303
F 0.669 0.503 0.760
F 0.199 0.923 0.942
F 0.664 0.245 0.304
F 0.697 0.887 0.014
F 0.682 0.957 0.828
F 0.326 0.804 0.614
F 0.314 0.272 0.696
F 0.363 0.198 0.879
F 0.868 0.051 0.172
F 0.169 0.298 0.197
F 0.166 0.106 0.573
F 0.171 0.028 0.736
F 0.728 0.339 0.116
F 0.880 0.505 0.240
F 0.871 0.312 0.618
F 0.872 0.227 0.781
F 0.169 0.376 0.034
F 0.325 0.540 0.158
F 0.383 0.903 0.427
F 0.677 0.696 0.382
F 0.672 0.426 0.924
F 0.822 0.669 0.884
F 0.379 0.981 0.264
F 0.678 0.781 0.219
F 0.225 0.469 0.842
F 0.381 0.710 0.803
F 0.666 0.163 0.467
F 0.223 0.205 0.386
F 0.886 0.764 0.696
F 0.176 0.559 0.651
F 0.818 0.407 0.429
F 0.373 0.449 0.349
F 0.884 0.845 0.533
F 0.174 0.641 0.488
F 0.854 0.121 0.986
F 0.351 0.085 0.057
Hf has 6 F at 1.88–2.19 Å; Mo has 6 F at 1.81–1.82 Å.
Volume 14.21 Å³/atom. Energy +2.6 meV/atom.
By those neighbours, the Hf polyhedra share edges with one another and form chains; no two Mo share an anion. All the bonds between cations and anions together form isolated groups and chains.

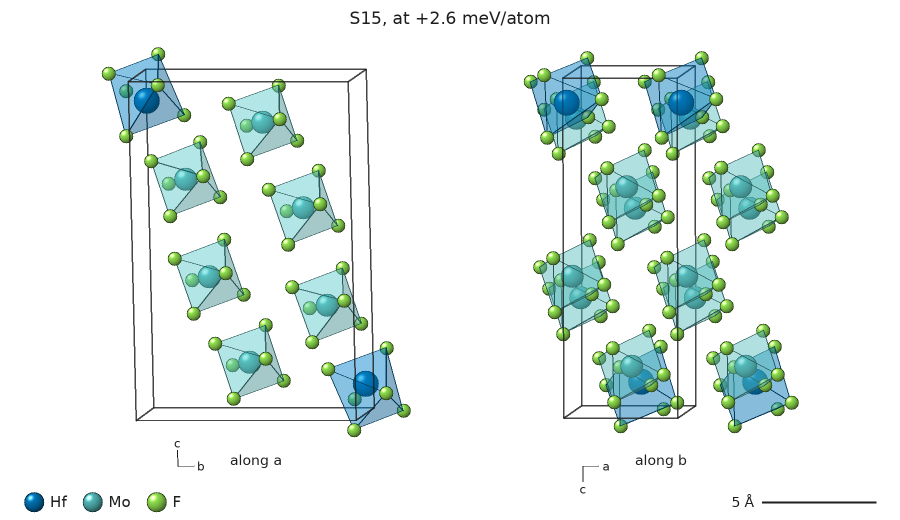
S15, at +2.6 meV/atom, seen along a (left) and along b (right), with its conventional cell outlined. Polyhedra are drawn round Hf and Mo.

S16, with 52 atoms in the cell that was calculated:
P1; a 5.047, b 9.542, c 16.488, α 97.7, β 98.1, γ 105.3
Hf 0.994 0.741 0.534
Hf 0.427 0.541 0.602
Mo 0.882 0.931 0.133
Mo 0.587 0.086 0.397
Mo 0.185 0.772 0.872
Mo 0.234 0.510 0.264
Mo 0.536 0.351 0.003
Mo 0.833 0.196 0.739
F 0.814 0.966 0.400
F 0.724 0.153 0.308
F 0.138 0.088 0.202
F 0.130 0.824 0.143
F 0.635 0.039 0.124
F 0.627 0.774 0.064
F 0.452 0.018 0.486
F 0.358 0.204 0.393
F 0.936 0.879 0.861
F 0.985 0.616 0.253
F 0.435 0.666 0.884
F 0.483 0.403 0.275
F 0.979 0.351 0.196
F 0.316 0.834 0.782
F 0.052 0.713 0.963
F 0.491 0.669 0.330
F 0.590 0.615 0.496
F 0.334 0.545 0.709
F 0.832 0.666 0.640
F 0.087 0.737 0.427
F 0.476 0.354 0.571
F 0.368 0.760 0.603
F 0.053 0.521 0.533
F 0.945 0.928 0.565
F 0.062 0.078 0.743
F 0.402 0.287 0.092
F 0.289 0.458 0.993
F 0.696 0.129 0.828
F 0.968 0.264 0.651
F 0.784 0.243 0.012
F 0.791 0.508 0.072
F 0.102 0.344 0.810
F 0.929 0.613 0.806
F 0.104 0.448 0.354
F 0.746 0.867 0.222
F 0.017 0.995 0.044
F 0.862 0.231 0.467
F 0.317 0.939 0.326
F 0.605 0.316 0.737
F 0.672 0.415 0.914
F 0.281 0.194 0.934
F 0.559 0.051 0.669
F 0.439 0.931 0.940
F 0.368 0.569 0.173
Hf has 6 F at 1.88–2.19 Å; Mo has 6 F at 1.81–1.83 Å.
Volume 14.35 Å³/atom. Energy +2.8 meV/atom.
By those neighbours, the Hf polyhedra share edges with one another and form chains; no two Mo share an anion. All the bonds between cations and anions together form isolated groups and chains.

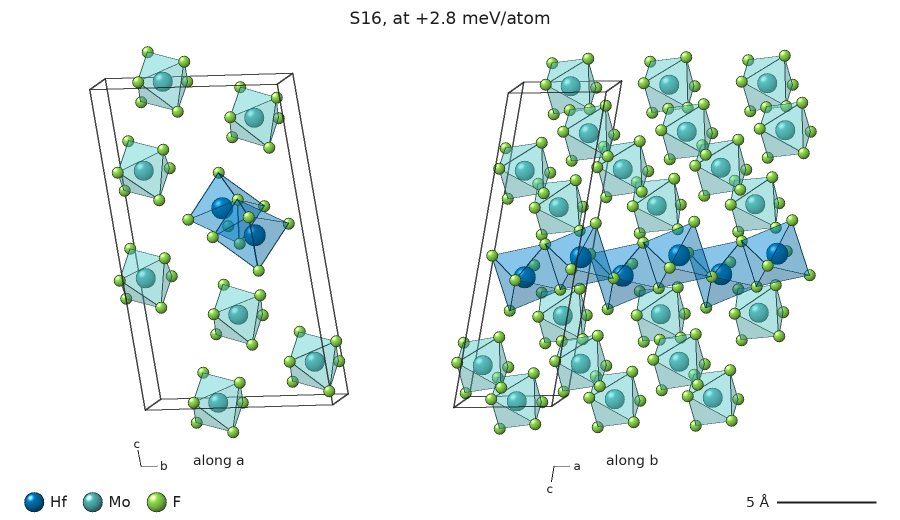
S16, at +2.8 meV/atom, seen along a (left) and along b (right), with its conventional cell outlined. Polyhedra are drawn round Hf and Mo.

S17, with 52 atoms in the cell that was calculated:
P1; a 5.270, b 7.460, c 19.499, α 100.2, β 90.6, γ 96.9
Hf 0.185 0.151 0.481
Hf 0.651 0.973 0.374
Mo 0.665 0.752 0.861
Mo 0.535 0.636 0.589
Mo 0.688 0.874 0.118
Mo 0.137 0.191 0.734
Mo 0.176 0.313 0.990
Mo 0.196 0.437 0.248
F 0.724 0.651 0.513
F 0.262 0.684 0.541
F 0.666 0.991 0.900
F 0.360 0.696 0.900
F 0.969 0.805 0.821
F 0.659 0.511 0.821
F 0.621 0.873 0.627
F 0.985 0.348 0.504
F 0.992 0.931 0.079
F 0.439 0.250 0.694
F 0.383 0.814 0.156
F 0.834 0.131 0.773
F 0.306 0.149 0.810
F 0.682 0.114 0.155
F 0.693 0.634 0.079
F 0.964 0.235 0.659
F 0.542 0.033 0.290
F 0.836 0.985 0.473
F 0.321 0.903 0.423
F 0.797 0.568 0.635
F 0.258 0.050 0.560
F 0.007 0.118 0.377
F 0.447 0.382 0.550
F 0.721 0.730 0.345
F 0.891 0.384 0.287
F 0.007 0.348 0.913
F 0.479 0.369 0.950
F 0.193 0.197 0.210
F 0.204 0.680 0.285
F 0.872 0.256 0.029
F 0.175 0.553 0.028
F 0.028 0.475 0.171
F 0.857 0.839 0.195
F 0.135 0.951 0.693
F 0.502 0.793 0.784
F 0.834 0.711 0.937
F 0.506 0.216 0.428
F 0.325 0.590 0.658
F 0.500 0.488 0.208
F 0.344 0.277 0.068
F 0.179 0.072 0.952
F 0.357 0.404 0.326
F 0.523 0.907 0.039
F 0.138 0.430 0.775
Hf has 6 or 7 F at 1.88–2.29 Å; Mo has 6 F at 1.79–1.92 Å.
Volume 14.40 Å³/atom. Energy +2.9 meV/atom.
By those neighbours, the Hf polyhedra share edges with one another and form chains; no two Mo share an anion. All the bonds between cations and anions together form isolated groups and chains.

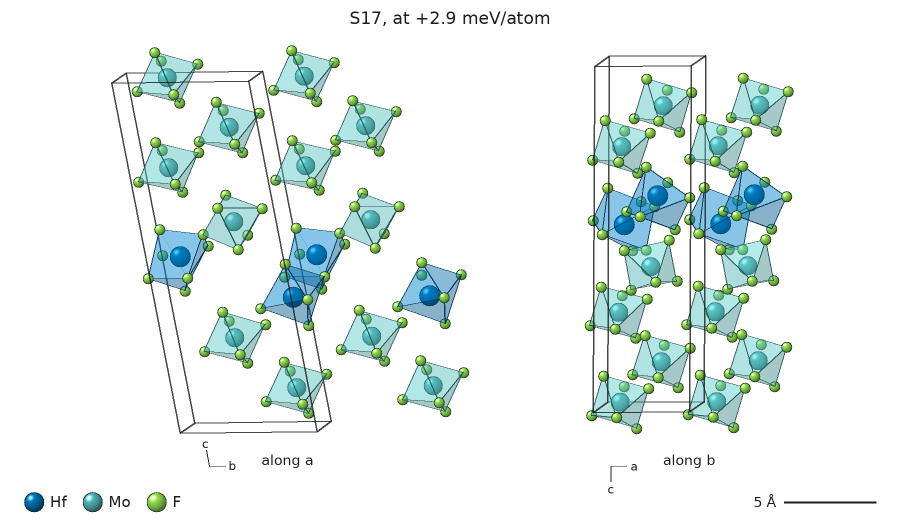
S17, at +2.9 meV/atom, seen along a (left) and along b (right), with its conventional cell outlined. Polyhedra are drawn round Hf and Mo.

S18, with 52 atoms in the cell that was calculated:
P1; a 5.235, b 8.768, c 17.038, α 84.6, β 89.0, γ 73.7
Hf 0.347 0.437 0.047
Hf 0.761 0.628 0.943
Mo 0.863 0.065 0.858
Mo 0.381 0.660 0.685
Mo 0.712 0.338 0.303
Mo 0.507 0.898 0.172
Mo 0.931 0.777 0.430
Mo 0.160 0.217 0.562
F 0.133 0.552 0.678
F 0.705 0.044 0.768
F 0.261 0.794 0.152
F 0.610 0.568 0.058
F 0.439 0.795 0.934
F 0.573 0.226 0.053
F 0.626 0.768 0.694
F 0.182 0.995 0.812
F 0.748 0.004 0.190
F 0.662 0.328 0.409
F 0.180 0.883 0.443
F 0.213 0.229 0.456
F 0.878 0.766 0.536
F 0.409 0.321 0.575
F 0.187 0.587 0.442
F 0.906 0.408 0.550
F 0.330 0.659 0.791
F 0.013 0.066 0.953
F 0.057 0.660 0.012
F 0.961 0.443 0.314
F 0.852 0.269 0.830
F 0.604 0.898 0.069
F 0.879 0.575 0.841
F 0.046 0.397 0.985
F 0.760 0.345 0.197
F 0.755 0.707 0.192
F 0.104 0.204 0.668
F 0.636 0.470 0.699
F 0.457 0.528 0.291
F 0.986 0.789 0.325
F 0.675 0.967 0.419
F 0.417 0.027 0.573
F 0.429 0.666 0.579
F 0.878 0.848 0.890
F 0.424 0.893 0.276
F 0.464 0.232 0.294
F 0.682 0.673 0.418
F 0.911 0.112 0.549
F 0.520 0.477 0.936
F 0.217 0.445 0.151
F 0.250 0.086 0.152
F 0.970 0.149 0.315
F 0.119 0.848 0.672
F 0.533 0.123 0.901
Hf has 6 or 7 F at 1.89–2.29 Å; Mo has 6 F at 1.79–1.91 Å.
Volume 14.37 Å³/atom. Energy +3.1 meV/atom.

S19, with 52 atoms in the cell that was calculated:
P1; a 5.046, b 9.813, c 15.454, α 89.5, β 84.9, γ 78.3
Hf 0.749 0.958 0.070
Hf 0.258 0.041 0.929
Mo 0.343 0.292 0.414
Mo 0.857 0.423 0.152
Mo 0.812 0.165 0.678
Mo 0.193 0.835 0.322
Mo 0.661 0.707 0.586
Mo 0.149 0.576 0.848
F 0.611 0.318 0.129
F 0.664 0.484 0.254
F 0.159 0.437 0.355
F 0.087 0.192 0.394
F 0.594 0.395 0.434
F 0.525 0.147 0.473
F 0.051 0.364 0.049
F 0.112 0.522 0.172
F 0.063 0.267 0.698
F 0.444 0.936 0.345
F 0.561 0.064 0.654
F 0.942 0.733 0.301
F 0.369 0.690 0.383
F 0.603 0.232 0.776
F 0.017 0.094 0.580
F 0.017 0.977 0.259
F 0.974 0.922 0.942
F 0.481 0.965 0.831
F 0.049 0.204 0.886
F 0.525 0.034 0.169
F 0.957 0.795 0.113
F 0.534 0.120 0.989
F 0.472 0.880 0.010
F 0.033 0.078 0.058
F 0.342 0.515 0.746
F 0.409 0.605 0.566
F 0.858 0.641 0.485
F 0.395 0.682 0.870
F 0.894 0.477 0.828
F 0.463 0.775 0.685
F 0.478 0.852 0.527
F 0.963 0.725 0.792
F 0.988 0.023 0.741
F 0.402 0.767 0.224
F 0.540 0.225 0.314
F 0.146 0.359 0.515
F 0.660 0.568 0.097
F 0.042 0.275 0.207
F 0.955 0.636 0.950
F 0.916 0.808 0.605
F 0.845 0.563 0.645
F 0.346 0.432 0.903
F 0.636 0.309 0.617
F 0.987 0.906 0.420
Hf has 6 F at 1.88–2.19 Å; Mo has 6 F at 1.81–1.83 Å.
Volume 14.36 Å³/atom. Energy +3.2 meV/atom.

S42, with 52 atoms in the cell that was calculated:
P1; a 5.008, b 12.672, c 12.982, α 113.7, β 91.4, γ 90.3
Hf 0.175 0.420 0.026
Hf 0.671 0.563 0.957
Mo 0.192 0.907 0.283
Mo 0.649 0.069 0.701
Mo 0.669 0.355 0.556
Mo 0.700 0.644 0.415
Mo 0.682 0.171 0.147
Mo 0.163 0.809 0.832
F 0.805 0.081 0.580
F 0.491 0.972 0.368
F 0.824 0.187 0.026
F 0.306 0.825 0.712
F 0.552 0.785 0.452
F 0.542 0.158 0.270
F 0.895 0.840 0.198
F 0.505 0.053 0.820
F 0.805 0.929 0.663
F 0.037 0.047 0.329
F 0.312 0.667 0.789
F 0.408 0.575 0.327
F 0.381 0.106 0.066
F 0.865 0.745 0.747
F 0.826 0.029 0.105
F 0.019 0.790 0.951
F 0.463 0.874 0.915
F 0.535 0.313 0.190
F 0.490 0.208 0.737
F 0.343 0.766 0.239
F 0.918 0.280 0.454
F 0.538 0.634 0.535
F 0.827 0.558 0.825
F 0.506 0.519 0.089
F 0.048 0.889 0.403
F 0.356 0.000 0.614
F 0.859 0.488 0.592
F 0.478 0.385 0.450
F 0.342 0.463 0.894
F 0.015 0.422 0.157
F 0.421 0.429 0.660
F 0.850 0.504 0.380
F 0.005 0.588 0.055
F 0.842 0.395 0.928
F 0.478 0.221 0.517
F 0.994 0.711 0.502
F 0.336 0.275 0.967
F 0.509 0.708 0.015
F 0.016 0.951 0.878
F 0.984 0.235 0.230
F 0.939 0.142 0.788
F 0.331 0.927 0.165
F 0.857 0.325 0.662
F 0.851 0.657 0.294
Hf has 6 F at 1.88–2.19 Å; Mo has 6 F at 1.81–1.82 Å.
Volume 14.50 Å³/atom. Energy +4.4 meV/atom.
By those neighbours, the Hf polyhedra share edges with one another and form chains; no two Mo share an anion. All the bonds between cations and anions together form isolated groups and chains.

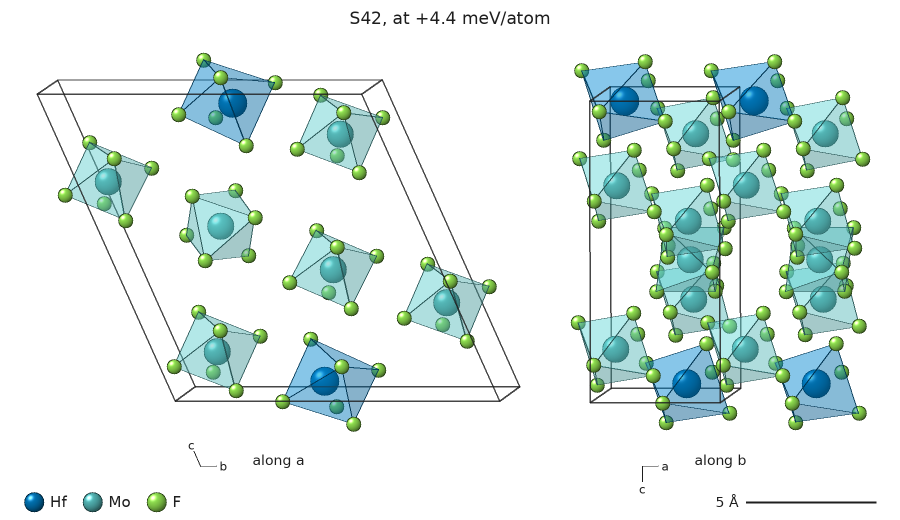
S42, at +4.4 meV/atom, seen along a (left) and along b (right), with its conventional cell outlined. Polyhedra are drawn round Hf and Mo.

S65, with 52 atoms in the cell that was calculated:
P1; a 5.063, b 12.294, c 13.556, α 66.2, β 81.1, γ 89.8
Hf 0.630 0.430 0.954
Hf 0.099 0.571 0.026
Mo 0.727 0.922 0.705
Mo 0.981 0.079 0.282
Mo 0.101 0.369 0.426
Mo 0.279 0.658 0.571
Mo 0.180 0.183 0.838
Mo 0.551 0.818 0.149
F 0.784 0.096 0.398
F 0.468 0.991 0.625
F 0.992 0.198 0.958
F 0.748 0.800 0.032
F 0.451 0.803 0.531
F 0.365 0.176 0.715
F 0.985 0.852 0.785
F 0.173 0.060 0.166
F 0.809 0.934 0.324
F 0.899 0.067 0.664
F 0.388 0.670 0.190
F 0.531 0.587 0.654
F 0.448 0.116 0.913
F 0.811 0.754 0.230
F 0.022 0.036 0.881
F 0.714 0.965 0.104
F 0.355 0.831 0.267
F 0.344 0.331 0.797
F 0.152 0.225 0.239
F 0.560 0.776 0.745
F 0.202 0.218 0.456
F 0.479 0.642 0.455
F 0.330 0.422 0.297
F 0.326 0.531 0.895
F 0.922 0.909 0.586
F 0.238 0.011 0.364
F 0.007 0.520 0.397
F 0.868 0.316 0.554
F 0.404 0.470 0.083
F 0.846 0.438 0.824
F 0.366 0.391 0.495
F 0.106 0.514 0.609
F 0.811 0.601 0.931
F 0.916 0.400 0.049
F 0.899 0.559 0.159
F 0.025 0.729 0.489
F 0.452 0.278 0.013
F 0.282 0.722 0.969
F 0.290 0.884 0.069
F 0.910 0.247 0.764
F 0.725 0.149 0.200
F 0.537 0.939 0.822
F 0.837 0.344 0.360
F 0.083 0.673 0.688
Hf has 6 F at 1.88–2.19 Å; Mo has 6 F at 1.81–1.83 Å.
Volume 14.64 Å³/atom. Energy +5.1 meV/atom.
By those neighbours, the Hf polyhedra share edges with one another and form chains; no two Mo share an anion. All the bonds between cations and anions together form isolated groups and chains.

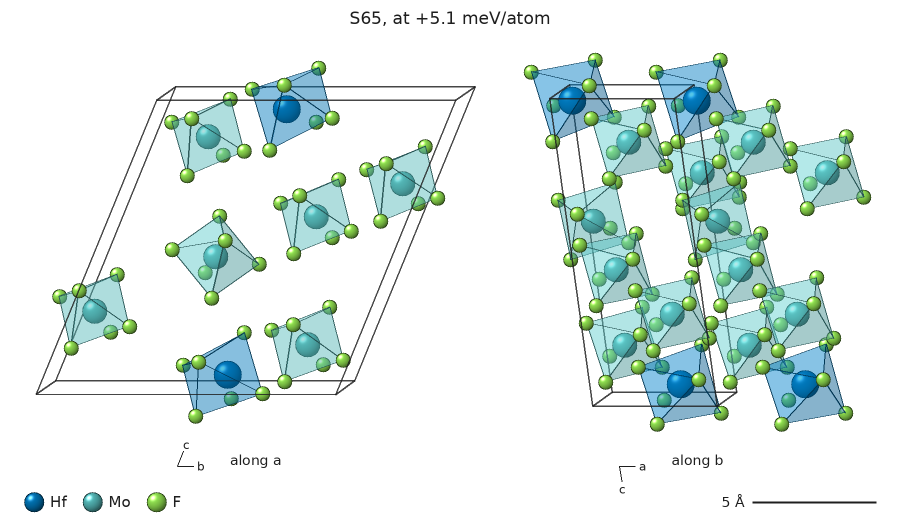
S65, at +5.1 meV/atom, seen along a (left) and along b (right), with its conventional cell outlined. Polyhedra are drawn round Hf and Mo.

S290, with 52 atoms in the cell that was calculated:
P-1; a 5.132, b 12.559, c 13.603, α 115.1, β 97.5, γ 91.1
Hf 2i 0.231 0.539 0.937
Mo 2i 0.694 0.193 0.602
Mo 2i 0.338 0.316 0.305
Mo 2i 0.809 0.933 0.133
F 2i 0.906 0.823 0.008
F 2i 0.513 0.068 0.940
F 2i 0.459 0.562 0.093
F 2i 0.758 0.563 0.577
F 2i 0.480 0.421 0.262
F 2i 0.937 0.600 0.029
F 2i 0.598 0.867 0.370
F 2i 0.962 0.522 0.205
F 2i 0.558 0.805 0.812
F 2i 0.017 0.748 0.429
F 2i 0.447 0.872 0.542
F 2i 0.864 0.062 0.794
F 2i 0.538 0.328 0.623
F 2i 0.651 0.320 0.388
F 2i 0.714 0.039 0.261
F 2i 0.189 0.211 0.345
F 2i 0.827 0.256 0.747
F 2i 0.025 0.310 0.222
F 2i 0.388 0.684 0.956
F 2i 0.853 0.059 0.583
F 2i 0.692 0.814 0.164
F 2i 0.070 0.948 0.895
Hf has 6 F at 1.88–2.19 Å; Mo has 6 F at 1.81–1.82 Å.
Volume 15.09 Å³/atom. Energy +8.8 meV/atom.
By those neighbours, the Hf polyhedra share edges with one another and form chains; no two Mo share an anion. All the bonds between cations and anions together form isolated groups and chains.

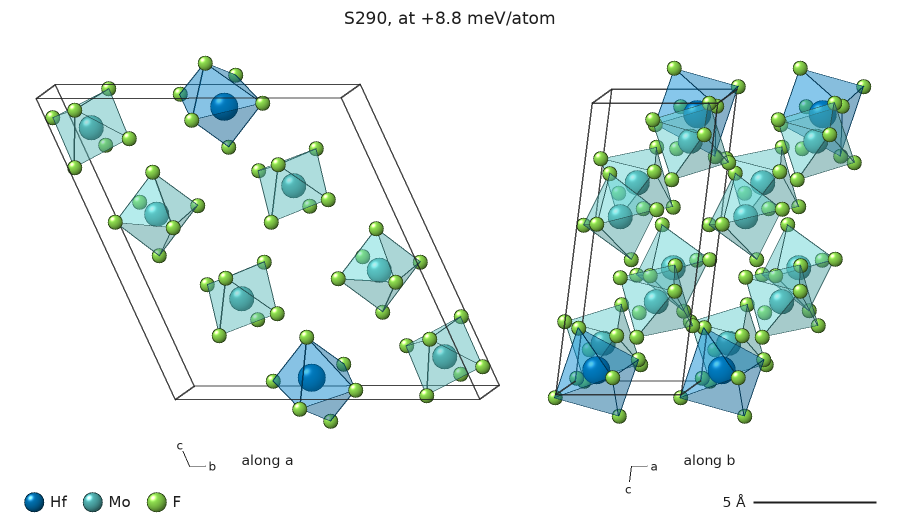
S290, at +8.8 meV/atom, seen along a (left) and along b (right), with its conventional cell outlined. Polyhedra are drawn round Hf and Mo.

The lowest state's formation energy from the elements is -2.643 eV per atom. It lies at +40.6 meV/atom against the lowest mixture of the competing phases that were tried. At 0 K in this potential, HfMo3F22 is unstable against decomposition into MoF6 and HfF4. In this potential, at 100 and 200 K HfMo3F22 is unstable, and would split into HfF4 and MoF6; at 300, 450, 600, 750 and 900 K it is unstable, and would split into HfF4 and MoF6 gas.
